# The search for the structures of K3RbV8Ag3AuO24

The nominal charges in K3RbV8Ag3AuO24 are K +1, Rb +1, V +5, Ag +1, Au +1 and O -2. A search relaxed 30196 starts, in cells of up to 40 atoms, and found 3138 distinct states, numbered from the lowest. These energies come from a learned interatomic potential, not from DFT, and are for static structures at zero pressure. They are in meV per atom above the lowest state. A structure is given by its space group, its conventional cell in Å and degrees, and one atom of each site, with its Wyckoff position and fractional coordinates. Wave vectors and meshes refer to the primitive cell that was calculated, which isn't always the one printed. An atom's neighbours are those within 1.2 times the distance of its nearest, with each distance scaled by the two atoms' covalent radii, and any within the sum of those radii.

## The course of the search

Of the states, 34 lie within 5 meV/atom of the lowest, 194 within 10, 1348 within 25, 2242 within 50 and 2953 within 100. After the first search, 3 more lineages each began from starts of their own, and then all were merged. Before the merger the first search ended at +2.9 meV/atom, and the others at +3.0, +3.0 and 0.0. No start reached the lowest state directly: it came from changing or reordering another, so a lower state may well exist. Within 50 meV/atom of it, starts reached 2210 states, 1623 of them only once and 211 twice. By the Chao1 estimate about 6209 more in that range were missed.

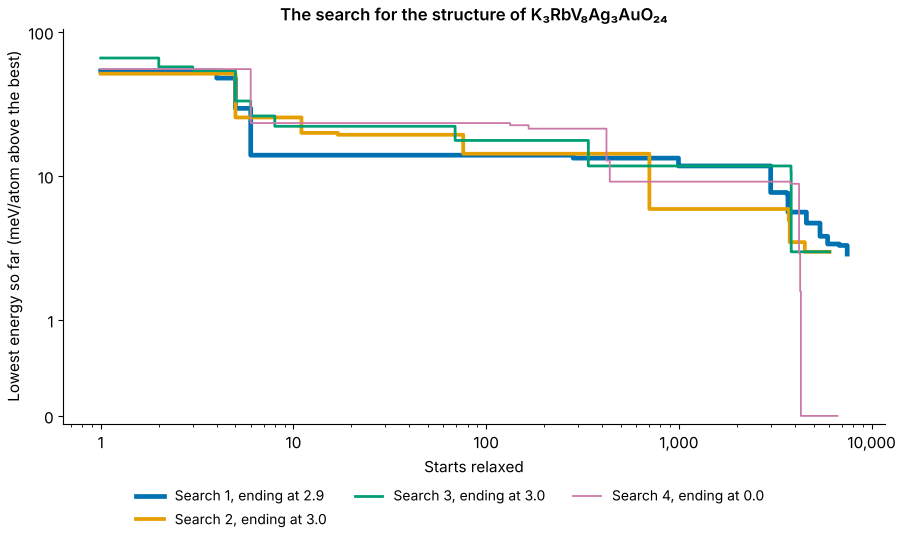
The lowest energy against the number of starts in 4 independent searches, which ended at 2.9, 3.0, 3.0 and 0.0 meV/atom above the lowest state. The first search's last step came from reordering its atoms. They were then merged, and 3,960 more starts, not shown, found nothing lower. The energy axis is linear up to 1 meV/atom and logarithmic above.

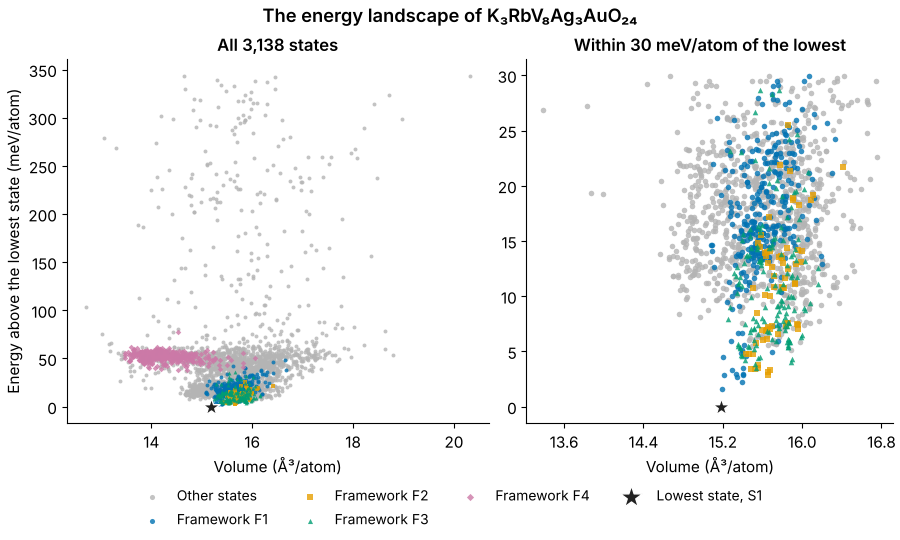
The energy and volume of the 3,138 states that the search relaxed fully, of which 1,465 lie within 30 meV/atom of the lowest. The lowest, S1, has space group P1 and 15.18 Å³/atom. Only the lower starts were followed to the end, so high states are under-counted. A framework's colour marks any state that loosely matches its geometry, in a cell of any size.

## The low-lying structures

S1, with 40 atoms in the cell that was calculated:
P1; a 7.329, b 7.330, c 11.531, α 82.3, β 82.4, γ 85.6
K 0.313 0.692 0.106
K 0.311 0.690 0.643
K 0.696 0.306 0.874
Rb 0.681 0.321 0.374
V 0.386 0.211 0.138
V 0.629 0.819 0.360
V 0.183 0.374 0.389
V 0.810 0.640 0.111
V 0.362 0.193 0.638
V 0.629 0.798 0.860
V 0.204 0.374 0.889
V 0.792 0.617 0.611
Ag 0.930 0.106 0.138
Ag 0.897 0.073 0.611
Ag 0.090 0.913 0.875
Au 0.228 0.775 0.374
O 0.347 0.365 0.006
O 0.648 0.661 0.491
O 0.342 0.355 0.258
O 0.647 0.687 0.238
O 0.248 0.041 0.153
O 0.795 0.958 0.338
O 0.044 0.208 0.411
O 0.964 0.798 0.080
O 0.912 0.436 0.141
O 0.052 0.578 0.372
O 0.426 0.951 0.377
O 0.603 0.135 0.120
O 0.315 0.356 0.511
O 0.676 0.644 0.990
O 0.868 0.399 0.629
O 0.111 0.584 0.863
O 0.205 0.039 0.669
O 0.779 0.960 0.828
O 0.359 0.327 0.759
O 0.638 0.656 0.743
O 0.962 0.755 0.596
O 0.043 0.224 0.921
O 0.419 0.891 0.886
O 0.567 0.091 0.608
K has 7 or 8 O at 2.66–3.04 Å; Rb has 8 O at 2.80–3.03 Å; V has 4 O at 1.62–1.82 Å; Ag has 6 O at 2.37–2.58 Å; Au has 2 O at 2.02 Å.
Volume 15.18 Å³/atom. Energy 0.0 meV/atom.
By those neighbours, the K polyhedra share edges with one another and form isolated groups; no two Rb share an anion; the V polyhedra share corners with one another and form chains; the Ag polyhedra share edges with one another and form isolated groups; no two Au share an anion. All the bonds between cations and anions together form a three-dimensional network.

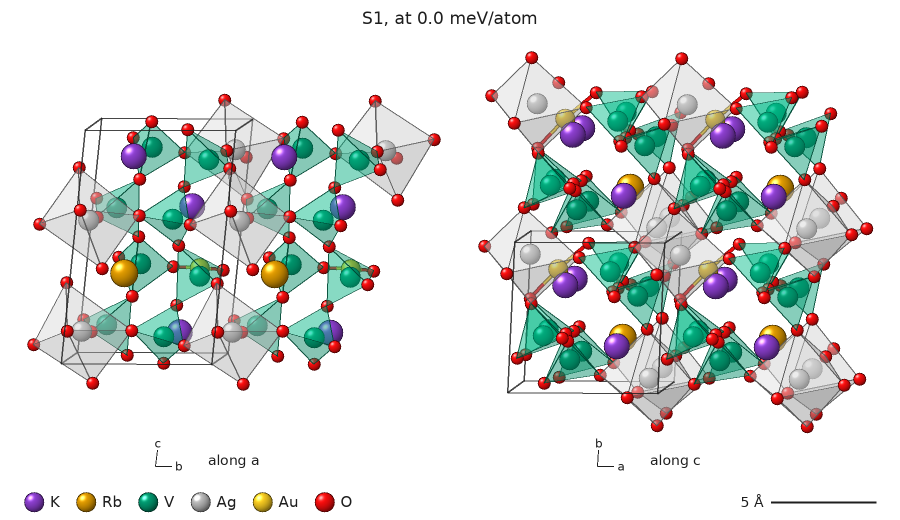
S1, at 0.0 meV/atom, seen along a (left) and along c (right), with its conventional cell outlined. Polyhedra are drawn round V and Ag, and the bonds of K and Rb are left out.

S2, with 40 atoms in the cell that was calculated:
C2; a 10.777, b 9.954, c 11.522, α 90.0, β 100.5, γ 90.0
K 4c 0.994 0.311 0.732
K 2a 0.000 0.674 0.000
Rb 2b 0.000 0.701 0.500
V 4c 0.203 0.586 0.766
V 4c 0.777 0.400 0.986
V 4c 0.778 0.584 0.738
V 4c 0.786 0.419 0.483
Ag 4c 0.987 0.913 0.767
Ag 2b 0.000 0.098 0.500
Au 2a 0.000 0.223 0.000
O 4c 0.145 0.490 0.634
O 4c 0.848 0.492 0.115
O 4c 0.833 0.475 0.864
O 4c 0.357 0.600 0.781
O 4c 0.625 0.409 0.967
O 4c 0.622 0.587 0.707
O 4c 0.835 0.735 0.772
O 4c 0.185 0.233 0.995
O 4c 0.135 0.734 0.749
O 4c 0.841 0.515 0.616
O 4c 0.163 0.264 0.490
O 4c 0.631 0.422 0.448
K has 7 or 8 O at 2.66–3.00 Å; Rb has 8 O at 2.74–3.00 Å; V has 4 O at 1.62–1.82 Å; Ag has 6 O at 2.36–2.57 Å; Au has 2 O at 2.01 Å.
Volume 15.19 Å³/atom. Energy +1.6 meV/atom.
By those neighbours, the K polyhedra share edges with one another and form isolated groups; no two Rb share an anion; the V polyhedra share corners with one another and form chains; the Ag polyhedra share edges with one another and form isolated groups; no two Au share an anion. All the bonds between cations and anions together form a three-dimensional network.

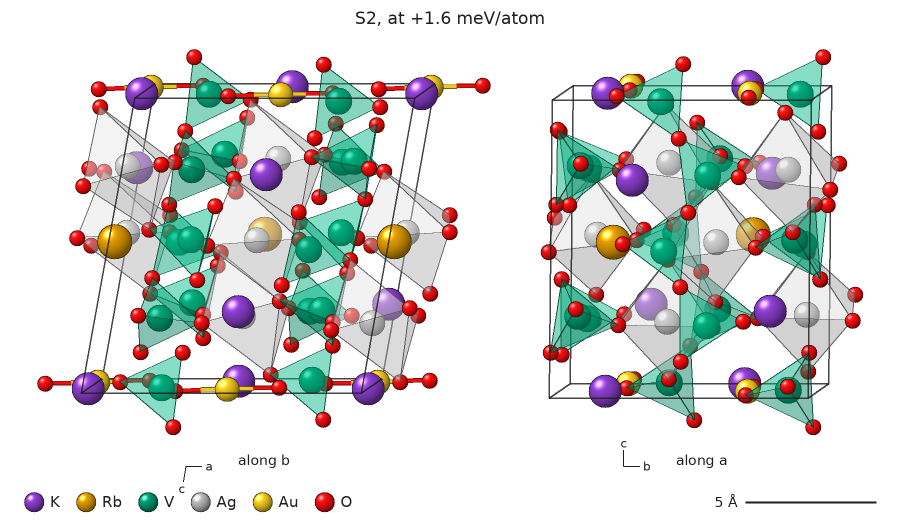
S2, at +1.6 meV/atom, seen along b (left) and along a (right), with its conventional cell outlined. Polyhedra are drawn round V and Ag, and the bonds of K and Rb are left out.

S3, with 40 atoms in the cell that was calculated:
P1; a 7.291, b 7.449, c 11.535, α 82.6, β 82.3, γ 87.7
K 0.680 0.297 0.370
K 0.314 0.690 0.630
K 0.699 0.301 0.871
Rb 0.318 0.718 0.136
V 0.379 0.237 0.129
V 0.626 0.763 0.363
V 0.183 0.375 0.386
V 0.826 0.624 0.104
V 0.368 0.208 0.634
V 0.634 0.788 0.861
V 0.205 0.384 0.882
V 0.808 0.609 0.616
Ag 0.908 0.101 0.128
Ag 0.898 0.078 0.623
Ag 0.102 0.911 0.873
Au 0.201 0.992 0.399
O 0.349 0.388 0.998
O 0.676 0.618 0.491
O 0.348 0.361 0.256
O 0.393 0.798 0.384
O 0.226 0.077 0.144
O 0.671 0.640 0.240
O 0.023 0.205 0.409
O 0.966 0.798 0.078
O 0.942 0.432 0.123
O 0.069 0.564 0.367
O 0.741 0.949 0.339
O 0.591 0.148 0.112
O 0.314 0.366 0.508
O 0.683 0.634 0.988
O 0.900 0.405 0.644
O 0.106 0.583 0.851
O 0.218 0.044 0.668
O 0.786 0.952 0.830
O 0.365 0.338 0.755
O 0.642 0.654 0.740
O 0.967 0.764 0.595
O 0.048 0.225 0.914
O 0.425 0.875 0.889
O 0.577 0.122 0.599
K has 7 or 8 O at 2.64–2.98 Å; Rb has 9 O at 2.74–3.14 Å; V has 4 O at 1.61–1.82 Å; Ag has 6 O at 2.35–2.70 Å; Au has 2 O at 1.98–2.01 Å.
Volume 15.39 Å³/atom. Energy +2.2 meV/atom.
By those neighbours, the K polyhedra share edges with one another and form isolated groups; no two Rb share an anion; the V polyhedra share corners with one another and form chains; the Ag polyhedra share edges with one another and form isolated groups; no two Au share an anion. All the bonds between cations and anions together form a three-dimensional network.

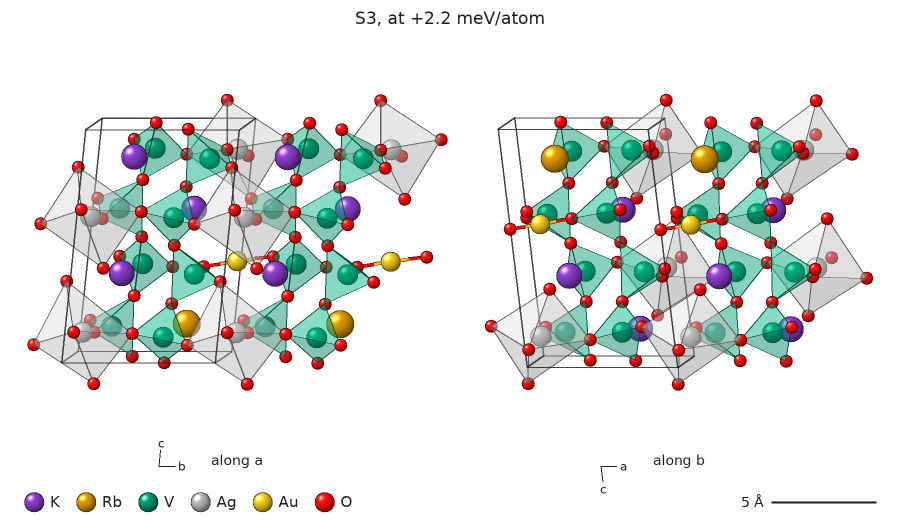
S3, at +2.2 meV/atom, seen along a (left) and along b (right), with its conventional cell outlined. Polyhedra are drawn round V and Ag, and the bonds of K and Rb are left out.

S4, with 40 atoms in the cell that was calculated:
P1; a 7.287, b 7.429, c 11.528, α 82.5, β 83.0, γ 87.6
K 0.299 0.686 0.254
K 0.666 0.295 0.995
K 0.322 0.718 0.759
Rb 0.698 0.293 0.499
V 0.797 0.611 0.240
V 0.168 0.380 0.013
V 0.615 0.762 0.988
V 0.360 0.208 0.260
V 0.827 0.619 0.734
V 0.201 0.380 0.511
V 0.635 0.784 0.488
V 0.377 0.242 0.758
Ag 0.893 0.081 0.247
Ag 0.914 0.090 0.762
Ag 0.108 0.901 0.502
Au 0.190 0.993 0.021
O 0.633 0.653 0.366
O 0.330 0.372 0.882
O 0.659 0.618 0.118
O 0.302 0.365 0.135
O 0.952 0.769 0.219
O 0.012 0.207 0.034
O 0.731 0.947 0.967
O 0.213 0.040 0.294
O 0.570 0.125 0.227
O 0.382 0.799 0.004
O 0.051 0.568 0.997
O 0.895 0.409 0.267
O 0.664 0.639 0.864
O 0.356 0.338 0.381
O 0.594 0.168 0.750
O 0.431 0.881 0.519
O 0.974 0.787 0.710
O 0.056 0.212 0.546
O 0.686 0.631 0.616
O 0.345 0.391 0.626
O 0.239 0.069 0.770
O 0.794 0.940 0.454
O 0.091 0.575 0.480
O 0.936 0.422 0.756
K has 7 or 8 O at 2.64–3.05 Å; Rb has 8 O at 2.75–2.99 Å; V has 4 O at 1.61–1.82 Å; Ag has 6 O at 2.38–2.68 Å; Au has 2 O at 1.98–2.01 Å.
Volume 15.35 Å³/atom. Energy +2.7 meV/atom.
By those neighbours, the K polyhedra share corners and edges with one another and form isolated groups; no two Rb share an anion; the V polyhedra share corners with one another and form chains; the Ag polyhedra share edges with one another and form isolated groups; no two Au share an anion. All the bonds between cations and anions together form a three-dimensional network.

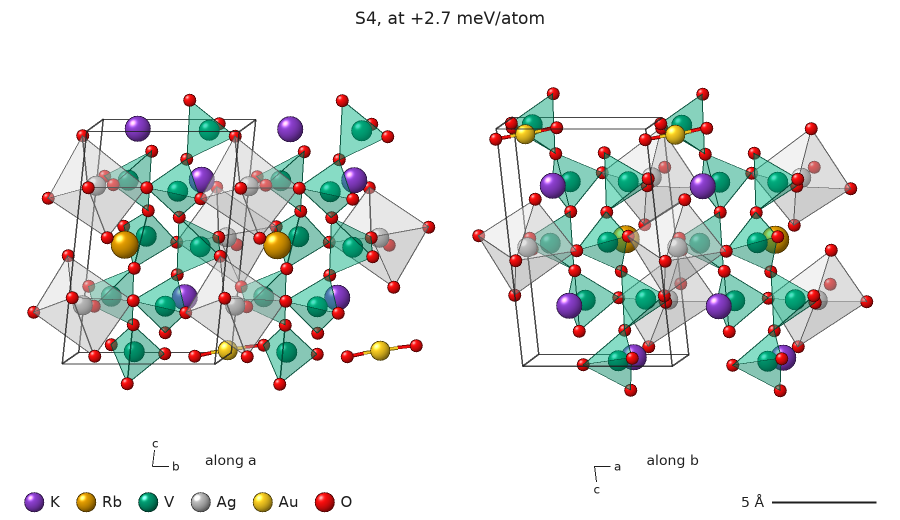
S4, at +2.7 meV/atom, seen along a (left) and along b (right), with its conventional cell outlined. Polyhedra are drawn round V and Ag, and the bonds of K and Rb are left out.

S5, with 40 atoms in the cell that was calculated:
P1; a 6.986, b 6.995, c 14.541, α 92.3, β 95.4, γ 117.2
K 0.404 0.376 0.674
K 0.952 0.448 0.872
K 0.702 0.321 0.175
Rb 0.453 0.669 0.296
V 0.194 0.310 0.075
V 0.959 0.960 0.911
V 0.493 0.171 0.426
V 0.372 0.870 0.585
V 0.708 0.791 0.077
V 0.459 0.459 0.909
V 0.006 0.652 0.425
V 0.864 0.381 0.587
Ag 0.072 0.035 0.271
Ag 0.904 0.874 0.692
Ag 0.445 0.935 0.826
Au 0.934 0.018 0.504
O 0.578 0.114 0.333
O 0.539 0.780 0.627
O 0.572 0.157 0.561
O 0.300 0.878 0.451
O 0.070 0.455 0.089
O 0.739 0.699 0.949
O 0.269 0.940 0.670
O 0.803 0.752 0.180
O 0.323 0.267 0.397
O 0.099 0.859 0.861
O 0.365 0.574 0.832
O 0.478 0.501 0.045
O 0.012 0.526 0.332
O 0.974 0.213 0.617
O 0.116 0.595 0.544
O 0.756 0.441 0.470
O 0.568 0.919 0.094
O 0.186 0.249 0.939
O 0.850 0.507 0.681
O 0.287 0.271 0.180
O 0.896 0.823 0.393
O 0.531 0.300 0.851
O 0.807 0.011 0.830
O 0.967 0.022 0.044
K has 7 O at 2.59–3.01 Å; Rb has 7 O at 2.84–3.15 Å; V has 5 O at 1.61–2.01 Å, not counting any longer bonds; Ag has 4 to 6 O at 2.24–2.72 Å; Au has 2 O at 1.99–2.00 Å.
Volume 15.65 Å³/atom. Energy +2.9 meV/atom.
By those neighbours, the K polyhedra share corners and edges with one another and form isolated groups and chains; no two Rb share an anion; the V polyhedra share corners and edges with one another and form chains; the Ag polyhedra share corners and edges with one another and form isolated groups and chains; no two Au share an anion. All the bonds between cations and anions together form a three-dimensional network.

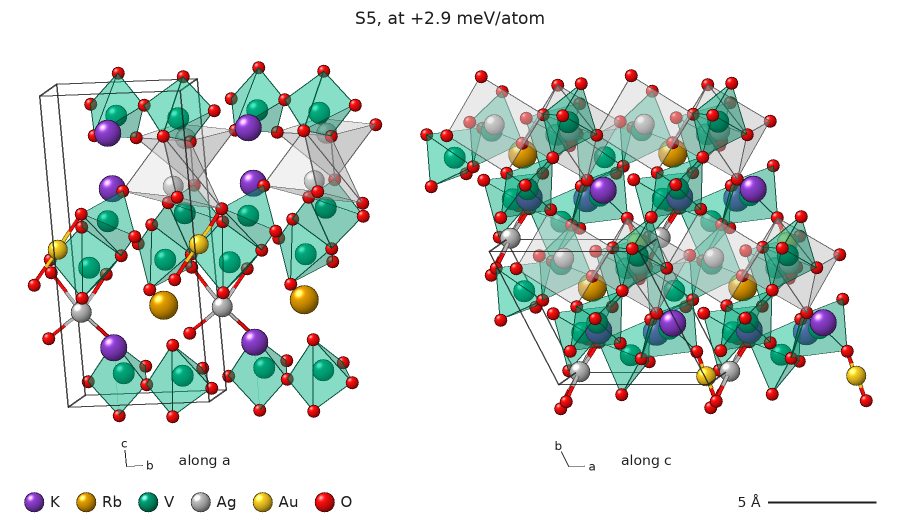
S5, at +2.9 meV/atom, seen along a (left) and along c (right), with its conventional cell outlined. Polyhedra are drawn round V and Ag where four to nine neighbours enclose it, and the bonds of K and Rb are left out.

S6, with 40 atoms in the cell that was calculated:
P1; a 7.288, b 7.463, c 11.523, α 82.4, β 82.7, γ 88.1
K 0.320 0.719 0.136
K 0.308 0.692 0.628
K 0.697 0.305 0.873
Rb 0.675 0.290 0.367
V 0.378 0.243 0.130
V 0.628 0.759 0.359
V 0.177 0.377 0.388
V 0.831 0.619 0.104
V 0.362 0.208 0.636
V 0.631 0.787 0.863
V 0.201 0.385 0.883
V 0.801 0.613 0.616
Ag 0.914 0.092 0.127
Ag 0.891 0.083 0.626
Ag 0.100 0.910 0.875
Au 0.206 0.992 0.397
O 0.346 0.393 0.998
O 0.669 0.620 0.492
O 0.332 0.371 0.255
O 0.396 0.800 0.376
O 0.239 0.071 0.142
O 0.669 0.638 0.235
O 0.025 0.199 0.415
O 0.977 0.789 0.081
O 0.941 0.425 0.126
O 0.055 0.560 0.374
O 0.752 0.939 0.334
O 0.595 0.171 0.119
O 0.311 0.366 0.509
O 0.690 0.630 0.987
O 0.893 0.411 0.647
O 0.101 0.583 0.851
O 0.208 0.046 0.671
O 0.780 0.954 0.833
O 0.361 0.339 0.756
O 0.635 0.659 0.740
O 0.960 0.769 0.595
O 0.046 0.224 0.916
O 0.422 0.869 0.897
O 0.569 0.118 0.605
K has 8 O at 2.65–3.11 Å; Rb has 9 O at 2.72–3.23 Å; V has 4 O at 1.61–1.82 Å; Ag has 6 O at 2.39–2.66 Å; Au has 2 O at 1.97–2.01 Å.
Volume 15.40 Å³/atom. Energy +2.9 meV/atom.
By those neighbours, the K polyhedra share corners and edges with one another and form chains; no two Rb share an anion; the V polyhedra share corners with one another and form chains; the Ag polyhedra share edges with one another and form isolated groups; no two Au share an anion. All the bonds between cations and anions together form a three-dimensional network.

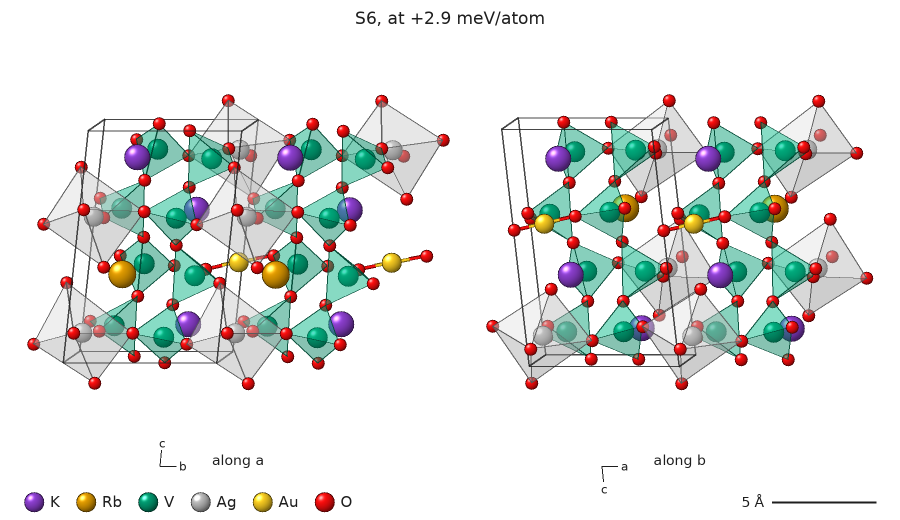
S6, at +2.9 meV/atom, seen along a (left) and along b (right), with its conventional cell outlined. Polyhedra are drawn round V and Ag, and the bonds of K and Rb are left out.

S7, with 40 atoms in the cell that was calculated:
P1; a 7.337, b 7.341, c 11.542, α 81.9, β 82.3, γ 85.5
K 0.313 0.687 0.105
K 0.673 0.320 0.374
K 0.701 0.306 0.877
Rb 0.312 0.703 0.643
V 0.388 0.206 0.139
V 0.628 0.817 0.361
V 0.178 0.374 0.387
V 0.808 0.637 0.113
V 0.354 0.200 0.638
V 0.630 0.794 0.860
V 0.204 0.370 0.892
V 0.797 0.617 0.609
Ag 0.932 0.100 0.142
Ag 0.884 0.080 0.610
Ag 0.085 0.910 0.877
Au 0.227 0.773 0.371
O 0.349 0.361 0.007
O 0.652 0.653 0.490
O 0.343 0.348 0.259
O 0.645 0.685 0.240
O 0.251 0.036 0.153
O 0.788 0.961 0.340
O 0.034 0.214 0.409
O 0.964 0.792 0.083
O 0.906 0.430 0.145
O 0.051 0.579 0.363
O 0.423 0.945 0.381
O 0.605 0.130 0.121
O 0.311 0.359 0.508
O 0.675 0.644 0.992
O 0.885 0.403 0.627
O 0.105 0.579 0.869
O 0.189 0.055 0.672
O 0.775 0.961 0.828
O 0.356 0.330 0.760
O 0.649 0.650 0.744
O 0.957 0.766 0.588
O 0.046 0.217 0.925
O 0.416 0.880 0.882
O 0.554 0.089 0.608
K has 7 or 8 O at 2.65–3.06 Å; Rb has 7 O at 2.72–3.15 Å; V has 4 O at 1.62–1.82 Å; Ag has 6 O at 2.36–2.58 Å; Au has 2 O at 2.01 Å.
Volume 15.22 Å³/atom. Energy +2.9 meV/atom.
By those neighbours, the K polyhedra share edges with one another and form isolated groups; no two Rb share an anion; the V polyhedra share corners with one another and form chains; the Ag polyhedra share edges with one another and form isolated groups; no two Au share an anion. All the bonds between cations and anions together form a three-dimensional network.

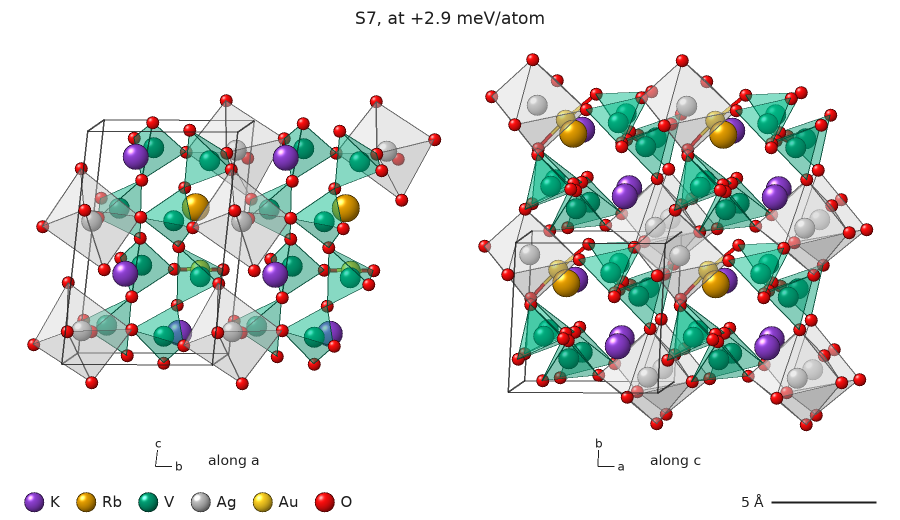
S7, at +2.9 meV/atom, seen along a (left) and along c (right), with its conventional cell outlined. Polyhedra are drawn round V and Ag, and the bonds of K and Rb are left out.

S8, with 40 atoms in the cell that was calculated:
P1; a 7.282, b 7.425, c 11.523, α 82.6, β 83.1, γ 87.5
K 0.325 0.711 0.132
K 0.668 0.288 0.370
K 0.708 0.305 0.873
Rb 0.307 0.697 0.628
V 0.390 0.239 0.129
V 0.623 0.758 0.359
V 0.175 0.377 0.384
V 0.835 0.617 0.107
V 0.357 0.207 0.634
V 0.634 0.784 0.863
V 0.207 0.380 0.884
V 0.801 0.612 0.614
Ag 0.927 0.091 0.135
Ag 0.882 0.087 0.622
Ag 0.098 0.905 0.876
Au 0.197 0.992 0.391
O 0.356 0.389 0.997
O 0.664 0.615 0.491
O 0.338 0.366 0.254
O 0.391 0.799 0.371
O 0.255 0.064 0.139
O 0.673 0.630 0.238
O 0.017 0.204 0.406
O 0.978 0.789 0.085
O 0.951 0.423 0.125
O 0.059 0.566 0.367
O 0.741 0.942 0.337
O 0.609 0.171 0.119
O 0.308 0.364 0.506
O 0.693 0.631 0.989
O 0.905 0.412 0.641
O 0.099 0.577 0.855
O 0.197 0.053 0.670
O 0.780 0.954 0.832
O 0.364 0.336 0.755
O 0.643 0.651 0.742
O 0.949 0.776 0.589
O 0.056 0.216 0.917
O 0.422 0.864 0.893
O 0.560 0.107 0.600
K has 7 or 8 O at 2.66–3.05 Å; Rb has 8 O at 2.72–3.00 Å; V has 4 O at 1.61–1.82 Å; Ag has 6 O at 2.39–2.68 Å; Au has 2 O at 1.98–2.01 Å.
Volume 15.33 Å³/atom. Energy +2.9 meV/atom.
By those neighbours, the K polyhedra share edges with one another and form isolated groups; no two Rb share an anion; the V polyhedra share corners with one another and form chains; the Ag polyhedra share edges with one another and form isolated groups; no two Au share an anion. All the bonds between cations and anions together form a three-dimensional network.

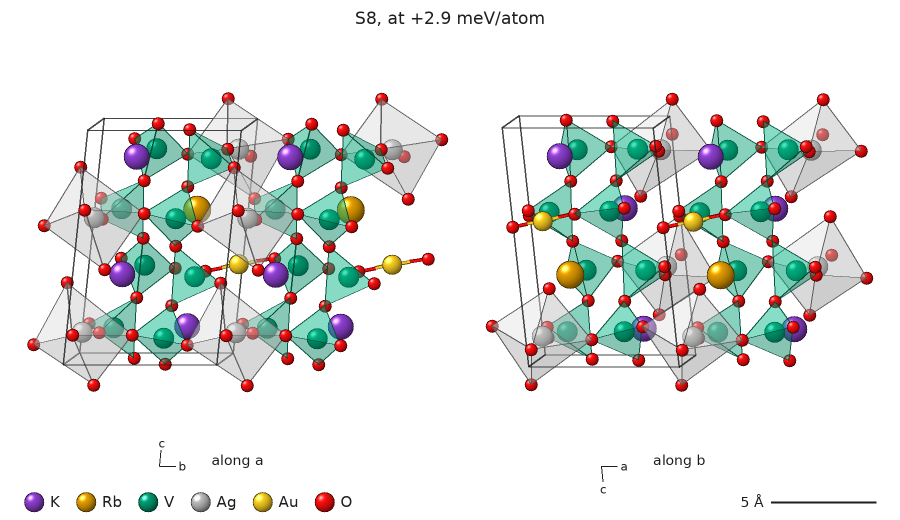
S8, at +2.9 meV/atom, seen along a (left) and along b (right), with its conventional cell outlined. Polyhedra are drawn round V and Ag, and the bonds of K and Rb are left out.

S9, with 40 atoms in the cell that was calculated:
P1; a 8.796, b 8.987, c 9.676, α 109.3, β 103.5, γ 111.2
K 0.070 0.699 0.898
K 0.437 0.318 0.624
K 0.942 0.332 0.150
Rb 0.573 0.680 0.365
V 0.720 0.794 0.820
V 0.277 0.608 0.563
V 0.784 0.216 0.695
V 0.211 0.387 0.928
V 0.208 0.814 0.332
V 0.782 0.652 0.094
V 0.300 0.183 0.151
V 0.719 0.357 0.414
Ag 0.540 0.903 0.098
Ag 0.977 0.102 0.410
Ag 0.084 0.918 0.653
Au 0.470 0.091 0.875
O 0.247 0.661 0.399
O 0.510 0.670 0.649
O 0.253 0.338 0.096
O 0.985 0.353 0.873
O 0.189 0.968 0.470
O 0.164 0.387 0.491
O 0.330 0.039 0.006
O 0.343 0.599 0.980
O 0.373 0.908 0.286
O 0.211 0.709 0.691
O 0.130 0.063 0.175
O 0.227 0.253 0.776
O 0.728 0.638 0.896
O 0.003 0.674 0.157
O 0.764 0.359 0.609
O 0.491 0.315 0.338
O 0.736 0.972 0.957
O 0.642 0.469 0.088
O 0.797 0.051 0.571
O 0.850 0.551 0.432
O 0.886 0.850 0.762
O 0.774 0.824 0.219
O 0.608 0.143 0.743
O 0.745 0.199 0.290
K has 6 or 8 O at 2.60–3.05 Å; Rb has 8 O at 2.74–3.08 Å; V has 4 O at 1.61–1.83 Å; Ag has 4 or 6 O at 2.21–2.69 Å (uncounted ones from 2.67); Au has 2 O at 2.00–2.01 Å.
Volume 15.40 Å³/atom. Energy +3.0 meV/atom.
By those neighbours, the K polyhedra share edges with one another and form isolated groups; no two Rb share an anion; the V polyhedra share corners with one another and form chains; the Ag polyhedra share corners with one another and form isolated groups; no two Au share an anion. All the bonds between cations and anions together form a three-dimensional network.

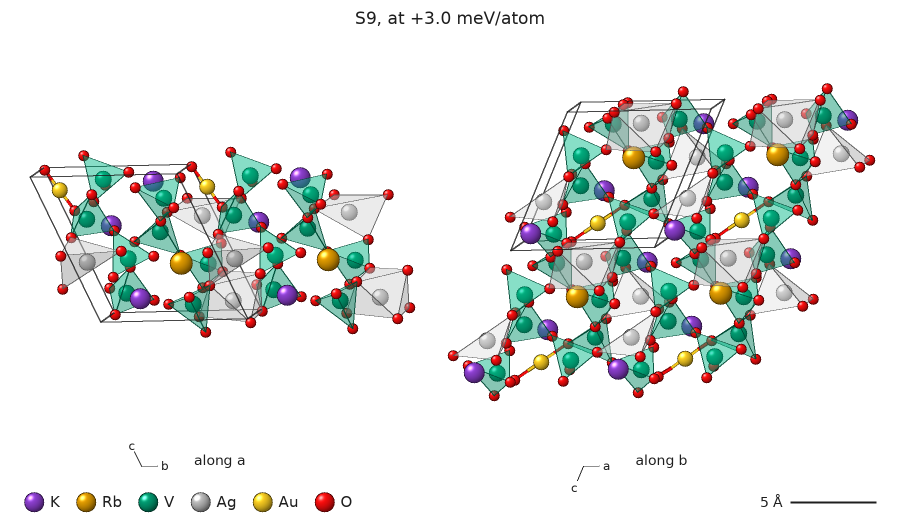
S9, at +3.0 meV/atom, seen along a (left) and along b (right), with its conventional cell outlined. Polyhedra are drawn round V and Ag, and the bonds of K and Rb are left out.

S10, with 40 atoms in the cell that was calculated:
P1; a 6.989, b 6.989, c 14.529, α 95.2, β 92.1, γ 117.2
K 0.369 0.304 0.631
K 0.923 0.336 0.829
K 0.489 0.554 0.328
Rb 0.158 0.815 0.205
V 0.650 0.738 0.078
V 0.426 0.386 0.916
V 0.514 0.071 0.428
V 0.366 0.801 0.592
V 0.138 0.256 0.077
V 0.937 0.875 0.918
V 0.026 0.560 0.428
V 0.860 0.306 0.594
Ag 0.416 0.825 0.811
Ag 0.789 0.202 0.232
Ag 0.896 0.824 0.677
Au 0.538 0.065 0.999
O 0.555 0.981 0.323
O 0.530 0.722 0.640
O 0.574 0.076 0.564
O 0.319 0.788 0.458
O 0.556 0.924 0.109
O 0.148 0.175 0.943
O 0.255 0.892 0.674
O 0.271 0.246 0.170
O 0.369 0.195 0.415
O 0.522 0.202 0.886
O 0.791 0.902 0.832
O 0.932 0.950 0.052
O 0.068 0.473 0.323
O 0.961 0.174 0.652
O 0.121 0.524 0.554
O 0.800 0.297 0.460
O 0.981 0.366 0.107
O 0.700 0.622 0.959
O 0.804 0.457 0.671
O 0.704 0.658 0.171
O 0.896 0.699 0.414
O 0.083 0.764 0.877
O 0.365 0.464 0.822
O 0.377 0.503 0.033
K has 7 O at 2.59–3.03 Å; Rb has 7 O at 2.85–3.13 Å; V has 5 O at 1.61–2.01 Å, not counting any longer bonds; Ag has 4 to 6 O at 2.24–2.77 Å; Au has 2 O at 1.99–2.00 Å.
Volume 15.65 Å³/atom. Energy +3.2 meV/atom.
By those neighbours, the K polyhedra share corners and edges with one another and form isolated groups and chains; no two Rb share an anion; the V polyhedra share corners and edges with one another and form chains; the Ag polyhedra share corners and edges with one another and form isolated groups and chains; no two Au share an anion. All the bonds between cations and anions together form a three-dimensional network.

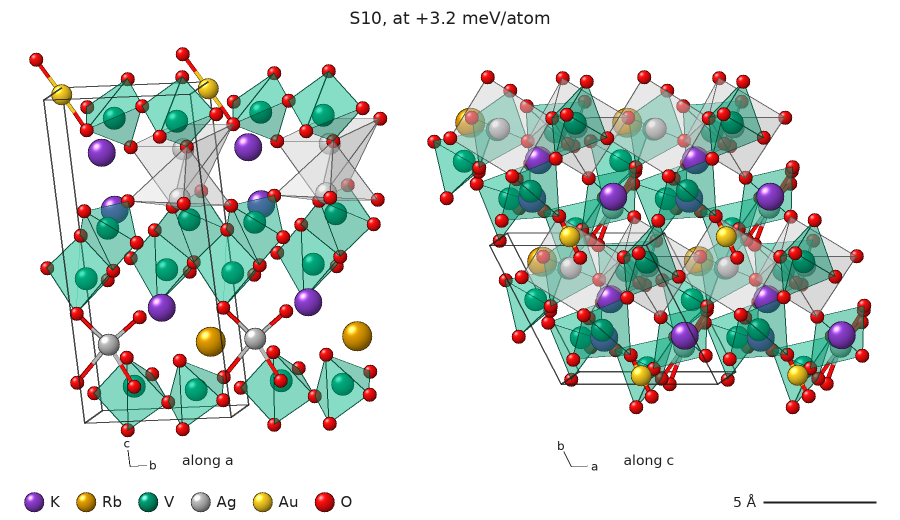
S10, at +3.2 meV/atom, seen along a (left) and along c (right), with its conventional cell outlined. Polyhedra are drawn round V and Ag where four to nine neighbours enclose it, and the bonds of K and Rb are left out.

S11, with 40 atoms in the cell that was calculated:
P1; a 6.986, b 6.989, c 14.569, α 92.4, β 95.7, γ 117.1
K 0.407 0.384 0.674
K 0.445 0.930 0.849
K 0.721 0.339 0.175
Rb 0.450 0.668 0.294
V 0.208 0.297 0.076
V 0.957 0.952 0.913
V 0.494 0.174 0.426
V 0.373 0.879 0.588
V 0.693 0.804 0.077
V 0.456 0.453 0.911
V 0.009 0.659 0.426
V 0.865 0.388 0.586
Ag 0.940 0.420 0.839
Ag 0.071 0.035 0.270
Ag 0.908 0.883 0.692
Au 0.934 0.024 0.504
O 0.578 0.115 0.334
O 0.539 0.791 0.634
O 0.572 0.164 0.562
O 0.302 0.883 0.453
O 0.087 0.445 0.091
O 0.679 0.744 0.940
O 0.270 0.952 0.673
O 0.795 0.765 0.179
O 0.323 0.269 0.396
O 0.036 0.784 0.868
O 0.299 0.501 0.832
O 0.484 0.507 0.046
O 0.016 0.531 0.333
O 0.976 0.220 0.617
O 0.118 0.604 0.545
O 0.758 0.444 0.470
O 0.554 0.931 0.096
O 0.235 0.196 0.950
O 0.851 0.518 0.679
O 0.302 0.261 0.180
O 0.896 0.825 0.394
O 0.587 0.350 0.854
O 0.869 0.059 0.828
O 0.960 0.019 0.044
K has 6 or 7 O at 2.61–3.00 Å; Rb has 7 O at 2.84–3.20 Å; V has 5 O at 1.61–2.01 Å, not counting any longer bonds; Ag has 4 to 6 O at 2.24–2.85 Å; Au has 2 O at 1.99–2.00 Å.
Volume 15.67 Å³/atom. Energy +3.3 meV/atom.
By those neighbours, the K polyhedra share corners and edges with one another and form isolated groups and chains; no two Rb share an anion; the V polyhedra share corners and edges with one another and form chains; the Ag polyhedra share corners and edges with one another and form isolated groups and chains; no two Au share an anion. All the bonds between cations and anions together form a three-dimensional network.

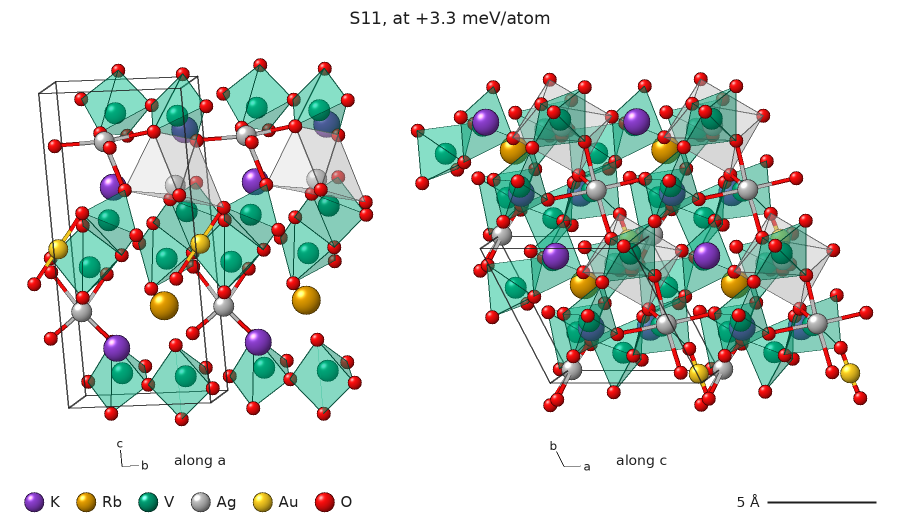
S11, at +3.3 meV/atom, seen along a (left) and along c (right), with its conventional cell outlined. Polyhedra are drawn round V and Ag where four to nine neighbours enclose it, and the bonds of K and Rb are left out.

S12, with 40 atoms in the cell that was calculated:
P1; a 8.734, b 8.737, c 9.912, α 109.4, β 104.0, γ 110.3
K 0.067 0.693 0.877
K 0.427 0.319 0.603
K 0.967 0.327 0.152
Rb 0.576 0.702 0.377
V 0.714 0.809 0.827
V 0.284 0.642 0.585
V 0.808 0.202 0.676
V 0.233 0.391 0.928
V 0.202 0.812 0.330
V 0.777 0.636 0.079
V 0.308 0.202 0.170
V 0.734 0.376 0.425
Ag 0.529 0.925 0.104
Ag 0.985 0.111 0.378
Ag 0.073 0.930 0.651
Au 0.612 0.238 0.878
O 0.237 0.659 0.403
O 0.511 0.676 0.652
O 0.275 0.362 0.103
O 0.999 0.340 0.857
O 0.175 0.969 0.457
O 0.156 0.430 0.548
O 0.325 0.042 0.041
O 0.353 0.606 0.970
O 0.376 0.909 0.296
O 0.253 0.788 0.714
O 0.133 0.112 0.208
O 0.265 0.253 0.792
O 0.734 0.646 0.898
O 0.000 0.668 0.148
O 0.771 0.356 0.607
O 0.507 0.337 0.351
O 0.712 0.977 0.963
O 0.632 0.436 0.069
O 0.850 0.064 0.552
O 0.865 0.583 0.459
O 0.888 0.887 0.785
O 0.763 0.802 0.203
O 0.618 0.067 0.686
O 0.764 0.222 0.298
K has 7 or 8 O at 2.66–3.03 Å; Rb has 8 O at 2.79–3.08 Å; V has 4 O at 1.63–1.83 Å; Ag has 6 O at 2.33–2.75 Å; Au has 2 O at 2.01 Å.
Volume 15.29 Å³/atom. Energy +3.3 meV/atom.
By those neighbours, the K polyhedra share edges with one another and form isolated groups; no two Rb share an anion; the V polyhedra share corners with one another and form chains; the Ag polyhedra share edges with one another and form isolated groups; no two Au share an anion. All the bonds between cations and anions together form a three-dimensional network.

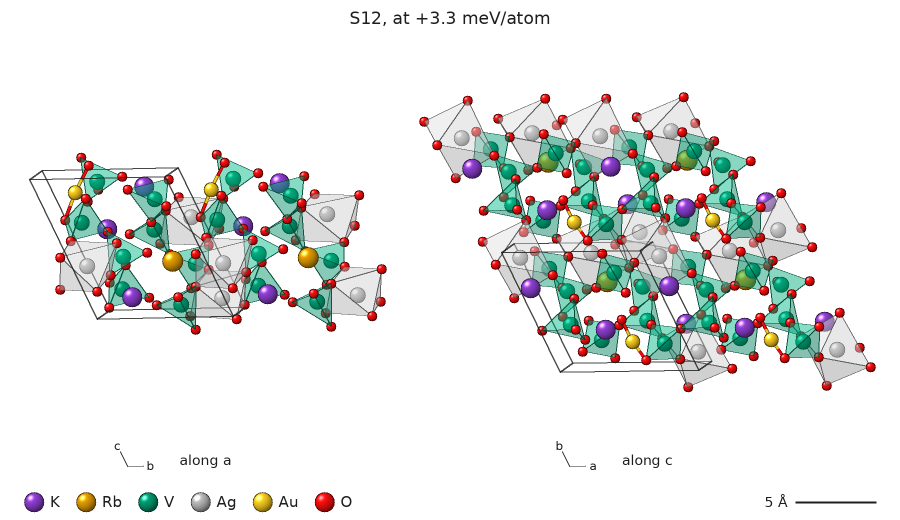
S12, at +3.3 meV/atom, seen along a (left) and along c (right), with its conventional cell outlined. Polyhedra are drawn round V and Ag, and the bonds of K and Rb are left out.

S13, with 40 atoms in the cell that was calculated:
P1; a 6.985, b 7.007, c 14.408, α 92.3, β 95.6, γ 117.3
K 0.418 0.373 0.676
K 0.466 0.662 0.315
K 0.450 0.932 0.857
Rb 0.699 0.356 0.173
V 0.177 0.318 0.070
V 0.960 0.956 0.914
V 0.509 0.160 0.425
V 0.385 0.867 0.589
V 0.670 0.823 0.072
V 0.455 0.453 0.911
V 0.023 0.645 0.425
V 0.877 0.374 0.587
Ag 0.947 0.431 0.859
Ag 0.025 0.082 0.280
Ag 0.919 0.870 0.695
Au 0.945 0.007 0.503
O 0.599 0.097 0.334
O 0.553 0.780 0.634
O 0.583 0.151 0.561
O 0.315 0.870 0.452
O 0.035 0.447 0.051
O 0.686 0.739 0.940
O 0.283 0.939 0.674
O 0.747 0.809 0.185
O 0.342 0.257 0.392
O 0.041 0.794 0.863
O 0.300 0.501 0.831
O 0.463 0.524 0.046
O 0.034 0.517 0.332
O 0.987 0.204 0.617
O 0.131 0.592 0.546
O 0.771 0.430 0.469
O 0.532 0.956 0.067
O 0.237 0.198 0.954
O 0.863 0.500 0.681
O 0.242 0.319 0.185
O 0.906 0.809 0.392
O 0.584 0.347 0.855
O 0.871 0.066 0.831
O 0.952 0.026 0.045
K has 7 O at 2.58–3.01 Å; Rb has 7 O at 2.80–3.11 Å; V has 5 O at 1.61–2.00 Å, not counting any longer bonds; Ag has 4 or 6 O at 2.27–2.77 Å; Au has 2 O at 1.99–2.00 Å.
Volume 15.52 Å³/atom. Energy +3.4 meV/atom.
By those neighbours, the K polyhedra share corners and edges with one another and form isolated groups and chains; no two Rb share an anion; the V polyhedra share corners and edges with one another and form chains; the Ag polyhedra share corners and edges with one another and form isolated groups and chains; no two Au share an anion. All the bonds between cations and anions together form a three-dimensional network.

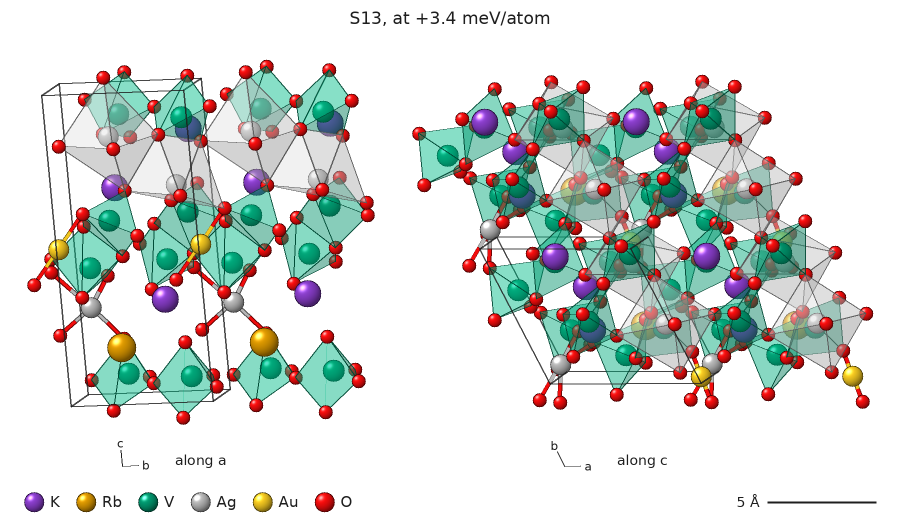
S13, at +3.4 meV/atom, seen along a (left) and along c (right), with its conventional cell outlined. Polyhedra are drawn round V and Ag where four to nine neighbours enclose it, and the bonds of K and Rb are left out.

S14, with 40 atoms in the cell that was calculated:
P1; a 6.983, b 7.011, c 14.371, α 92.4, β 95.5, γ 117.3
K 0.429 0.374 0.681
K 0.477 0.663 0.320
K 0.457 0.937 0.863
Rb 0.705 0.361 0.177
V 0.183 0.323 0.075
V 0.966 0.961 0.918
V 0.522 0.160 0.429
V 0.397 0.867 0.594
V 0.677 0.829 0.078
V 0.462 0.458 0.916
V 0.034 0.646 0.430
V 0.889 0.374 0.592
Ag 0.956 0.439 0.867
Ag 0.020 0.098 0.289
Ag 0.930 0.871 0.700
Au 0.957 0.008 0.507
O 0.618 0.099 0.339
O 0.565 0.781 0.639
O 0.595 0.152 0.566
O 0.327 0.870 0.456
O 0.040 0.451 0.056
O 0.693 0.743 0.945
O 0.294 0.940 0.679
O 0.754 0.815 0.190
O 0.355 0.256 0.394
O 0.046 0.800 0.866
O 0.308 0.505 0.836
O 0.469 0.529 0.052
O 0.044 0.514 0.337
O 0.999 0.205 0.621
O 0.143 0.593 0.550
O 0.783 0.432 0.474
O 0.538 0.961 0.072
O 0.244 0.203 0.959
O 0.874 0.500 0.686
O 0.244 0.324 0.190
O 0.919 0.809 0.396
O 0.591 0.351 0.860
O 0.876 0.073 0.837
O 0.958 0.031 0.050
K has 7 O at 2.58–2.99 Å; Rb has 7 O at 2.80–3.13 Å; V has 5 O at 1.61–2.00 Å, not counting any longer bonds; Ag has 4 or 6 O at 2.30–2.71 Å; Au has 2 O at 1.99–2.00 Å.
Volume 15.48 Å³/atom. Energy +3.4 meV/atom.
By those neighbours, the K polyhedra share corners and edges with one another and form isolated groups and chains; no two Rb share an anion; the V polyhedra share corners and edges with one another and form chains; the Ag polyhedra share corners and edges with one another and form isolated groups and chains; no two Au share an anion. All the bonds between cations and anions together form a three-dimensional network.

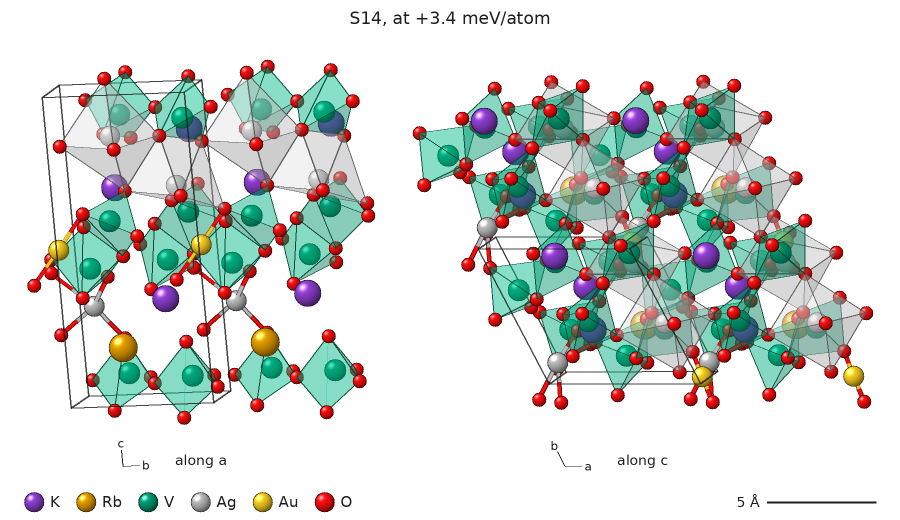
S14, at +3.4 meV/atom, seen along a (left) and along c (right), with its conventional cell outlined. Polyhedra are drawn round V and Ag where four to nine neighbours enclose it, and the bonds of K and Rb are left out.

S15, with 40 atoms in the cell that was calculated:
P1; a 8.771, b 8.977, c 9.682, α 109.4, β 103.4, γ 111.0
K 0.922 0.323 0.633
K 0.432 0.305 0.107
K 0.067 0.684 0.377
Rb 0.562 0.672 0.851
V 0.219 0.392 0.440
V 0.289 0.183 0.668
V 0.200 0.811 0.847
V 0.288 0.614 0.078
V 0.718 0.347 0.902
V 0.784 0.213 0.183
V 0.720 0.788 0.306
V 0.785 0.644 0.583
Ag 0.526 0.898 0.588
Ag 0.965 0.100 0.900
Ag 0.419 0.086 0.348
Au 0.033 0.908 0.121
O 0.281 0.286 0.310
O 0.311 0.032 0.530
O 0.338 0.611 0.512
O 0.243 0.334 0.602
O 0.127 0.085 0.716
O 0.989 0.339 0.359
O 0.515 0.651 0.133
O 0.373 0.922 0.822
O 0.237 0.652 0.905
O 0.159 0.405 0.034
O 0.175 0.962 0.991
O 0.274 0.754 0.228
O 0.732 0.179 0.776
O 0.779 0.040 0.049
O 0.851 0.531 0.906
O 0.775 0.365 0.101
O 0.612 0.151 0.233
O 0.495 0.320 0.842
O 0.011 0.679 0.660
O 0.890 0.854 0.249
O 0.742 0.644 0.390
O 0.649 0.452 0.566
O 0.715 0.958 0.432
O 0.763 0.807 0.705
K has 8 O at 2.61–3.05 Å; Rb has 9 O at 2.71–3.25 Å (uncounted ones from 3.27); V has 4 O at 1.61–1.82 Å; Ag has 4 to 6 O at 2.24–2.70 Å; Au has 2 O at 2.01 Å.
Volume 15.41 Å³/atom. Energy +3.5 meV/atom.
By those neighbours, the K polyhedra share edges with one another and form isolated groups; no two Rb share an anion; the V polyhedra share corners with one another and form chains; the Ag polyhedra share corners and edges with one another and form isolated groups; no two Au share an anion. All the bonds between cations and anions together form a three-dimensional network.

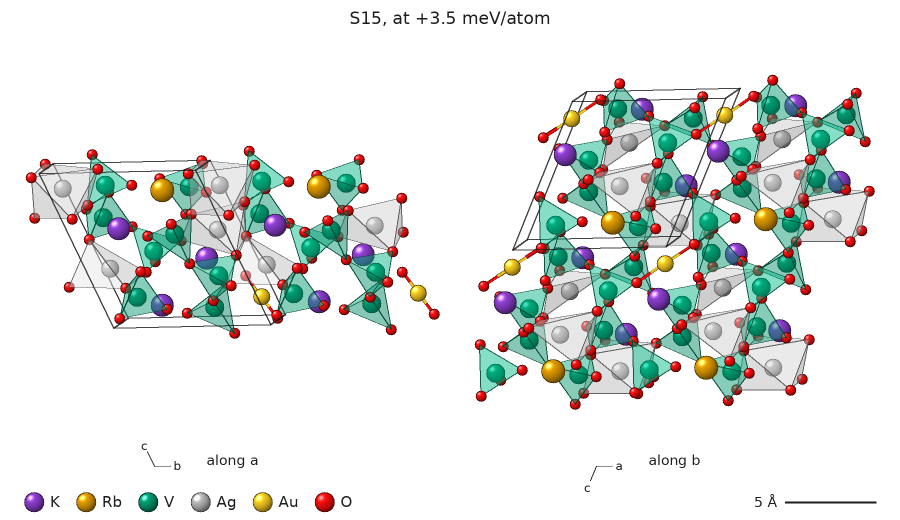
S15, at +3.5 meV/atom, seen along a (left) and along b (right), with its conventional cell outlined. Polyhedra are drawn round V and Ag, and the bonds of K and Rb are left out.

S16, with 40 atoms in the cell that was calculated:
P1; a 6.977, b 7.000, c 14.477, α 95.3, β 92.8, γ 117.3
K 0.351 0.303 0.626
K 0.440 0.839 0.826
K 0.150 0.787 0.188
Rb 0.469 0.567 0.327
V 0.653 0.747 0.076
V 0.440 0.377 0.915
V 0.478 0.075 0.428
V 0.343 0.798 0.591
V 0.172 0.233 0.077
V 0.950 0.868 0.915
V 0.989 0.570 0.430
V 0.841 0.303 0.590
Ag 0.728 0.219 0.222
Ag 0.871 0.819 0.664
Ag 0.942 0.338 0.807
Au 0.808 0.310 0.999
O 0.499 0.995 0.318
O 0.503 0.723 0.649
O 0.557 0.068 0.561
O 0.287 0.788 0.455
O 0.554 0.912 0.108
O 0.226 0.125 0.957
O 0.233 0.892 0.670
O 0.304 0.223 0.169
O 0.336 0.205 0.427
O 0.611 0.269 0.885
O 0.877 0.969 0.830
O 0.946 0.941 0.051
O 0.994 0.500 0.316
O 0.947 0.173 0.648
O 0.102 0.519 0.550
O 0.771 0.295 0.457
O 0.007 0.347 0.110
O 0.663 0.670 0.941
O 0.786 0.457 0.667
O 0.717 0.658 0.168
O 0.862 0.713 0.442
O 0.038 0.699 0.874
O 0.314 0.391 0.820
O 0.383 0.484 0.032
K has 7 or 8 O at 2.58–3.01 Å; Rb has 7 O at 2.82–3.12 Å; V has 5 O at 1.61–2.01 Å, not counting any longer bonds; Ag has 4 to 6 O at 2.26–2.63 Å; Au has 2 O at 1.99–2.00 Å.
Volume 15.56 Å³/atom. Energy +3.5 meV/atom.
By those neighbours, the K polyhedra share corners and edges with one another and form isolated groups and chains; no two Rb share an anion; the V polyhedra share corners and edges with one another and form chains; the Ag polyhedra share corners and edges with one another and form isolated groups and chains; no two Au share an anion. All the bonds between cations and anions together form a three-dimensional network.

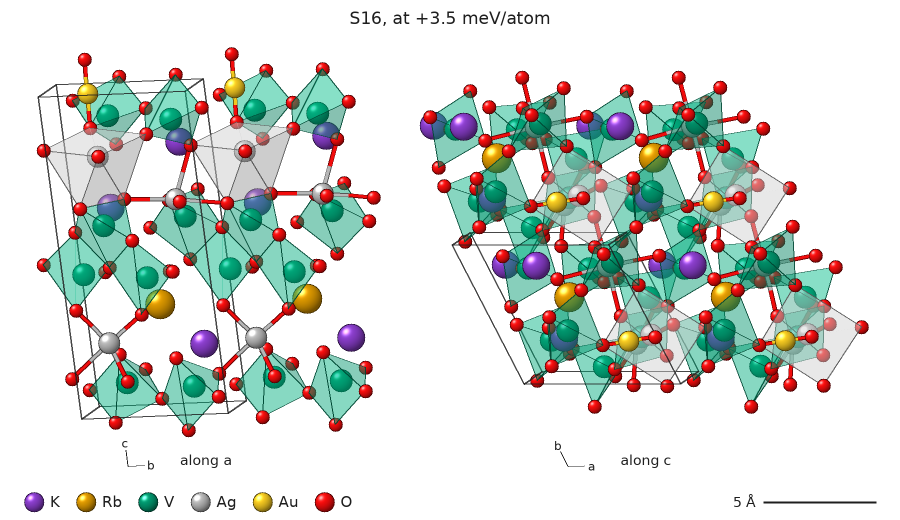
S16, at +3.5 meV/atom, seen along a (left) and along c (right), with its conventional cell outlined. Polyhedra are drawn round V and Ag where four to nine neighbours enclose it, and the bonds of K and Rb are left out.

S17, with 40 atoms in the cell that was calculated:
P1; a 6.958, b 7.008, c 14.432, α 93.2, β 93.8, γ 117.2
K 0.688 0.610 0.331
K 0.144 0.578 0.161
K 0.230 0.841 0.816
Rb 0.422 0.520 0.688
V 0.288 0.343 0.918
V 0.618 0.588 0.089
V 0.895 0.513 0.573
V 0.193 0.639 0.412
V 0.782 0.835 0.917
V 0.128 0.072 0.083
V 0.414 0.985 0.578
V 0.685 0.144 0.416
Ag 0.760 0.302 0.807
Ag 0.190 0.116 0.310
Ag 0.663 0.097 0.165
Au 0.048 0.067 0.498
O 0.952 0.457 0.678
O 0.278 0.480 0.362
O 0.909 0.434 0.438
O 0.190 0.695 0.548
O 0.135 0.434 0.866
O 0.876 0.802 0.047
O 0.117 0.753 0.330
O 0.808 0.697 0.827
O 0.786 0.674 0.583
O 0.720 0.444 0.141
O 0.020 0.150 0.169
O 0.079 0.062 0.947
O 0.531 0.966 0.674
O 0.852 0.037 0.384
O 0.469 0.888 0.457
O 0.636 0.237 0.535
O 0.668 0.983 0.881
O 0.326 0.354 0.056
O 0.552 0.166 0.323
O 0.408 0.267 0.839
O 0.245 0.090 0.609
O 0.295 0.987 0.127
O 0.573 0.731 0.172
O 0.534 0.612 0.961
K has 6 or 7 O at 2.64–3.01 Å; Rb has 8 O at 2.82–3.26 Å; V has 5 O at 1.61–2.01 Å, not counting any longer bonds; Ag has 5 or 6 O at 2.33–2.73 Å; Au has 2 O at 1.98–2.01 Å.
Volume 15.54 Å³/atom. Energy +3.5 meV/atom.

S18, with 40 atoms in the cell that was calculated:
P1; a 6.970, b 6.986, c 14.476, α 94.6, β 92.8, γ 117.2
K 0.373 0.303 0.631
K 0.931 0.330 0.826
K 0.169 0.802 0.190
Rb 0.475 0.567 0.328
V 0.666 0.729 0.078
V 0.437 0.377 0.916
V 0.499 0.085 0.429
V 0.366 0.800 0.590
V 0.154 0.245 0.078
V 0.948 0.868 0.917
V 0.008 0.580 0.431
V 0.862 0.306 0.592
Ag 0.425 0.819 0.809
Ag 0.751 0.236 0.224
Ag 0.896 0.821 0.668
Au 0.549 0.053 0.000
O 0.521 0.012 0.318
O 0.530 0.718 0.639
O 0.576 0.074 0.562
O 0.308 0.798 0.457
O 0.568 0.910 0.111
O 0.158 0.168 0.943
O 0.258 0.890 0.674
O 0.292 0.228 0.169
O 0.355 0.214 0.430
O 0.532 0.194 0.887
O 0.801 0.894 0.830
O 0.946 0.941 0.052
O 0.022 0.516 0.319
O 0.966 0.174 0.650
O 0.120 0.525 0.551
O 0.790 0.305 0.458
O 0.003 0.359 0.111
O 0.712 0.615 0.959
O 0.808 0.455 0.671
O 0.726 0.645 0.170
O 0.880 0.724 0.441
O 0.095 0.757 0.877
O 0.374 0.456 0.822
O 0.392 0.493 0.033
K has 7 or 8 O at 2.58–3.06 Å; Rb has 7 O at 2.79–3.01 Å; V has 5 O at 1.61–2.01 Å, not counting any longer bonds; Ag has 4 to 6 O at 2.27–2.74 Å; Au has 2 O at 1.99–2.00 Å.
Volume 15.55 Å³/atom. Energy +3.7 meV/atom.

S34, with 40 atoms in the cell that was calculated:
P1; a 7.222, b 8.322, c 11.058, α 72.1, β 84.6, γ 77.1
K 0.550 0.443 0.877
K 0.431 0.038 0.664
K 0.923 0.059 0.661
Rb 0.051 0.466 0.832
V 0.602 0.482 0.432
V 0.772 0.716 0.532
V 0.699 0.779 0.981
V 0.874 0.045 0.039
V 0.107 0.461 0.458
V 0.285 0.713 0.535
V 0.198 0.774 0.985
V 0.373 0.048 0.035
Ag 0.435 0.366 0.197
Ag 0.196 0.071 0.324
Ag 0.943 0.425 0.177
Au 0.785 0.052 0.323
O 0.933 0.805 0.033
O 0.637 0.974 0.062
O 0.318 0.169 0.137
O 0.191 0.850 0.831
O 0.364 0.180 0.891
O 0.247 0.558 0.023
O 0.840 0.543 0.441
O 0.540 0.710 0.467
O 0.329 0.613 0.683
O 0.138 0.377 0.335
O 0.219 0.927 0.520
O 0.135 0.302 0.589
O 0.436 0.807 0.022
O 0.138 0.971 0.062
O 0.825 0.172 0.140
O 0.707 0.868 0.828
O 0.860 0.178 0.896
O 0.760 0.565 0.006
O 0.329 0.552 0.431
O 0.041 0.672 0.520
O 0.734 0.631 0.681
O 0.637 0.441 0.293
O 0.736 0.937 0.505
O 0.623 0.303 0.548
K has 6 or 7 O at 2.63–3.05 Å; Rb has 6 O at 2.73–3.02 Å; V has 5 O at 1.61–2.04 Å, not counting any longer bonds; Ag has 3 or 4 O at 2.13–2.59 Å; Au has 2 O at 1.98 Å.
Volume 15.40 Å³/atom. Energy +5.0 meV/atom.
By those neighbours, the K polyhedra share corners and faces with one another and form chains; no two Rb share an anion; the V polyhedra share corners and edges with one another and form chains; the Ag polyhedra share corners and edges with one another and form chains; no two Au share an anion. All the bonds between cations and anions together form a three-dimensional network.

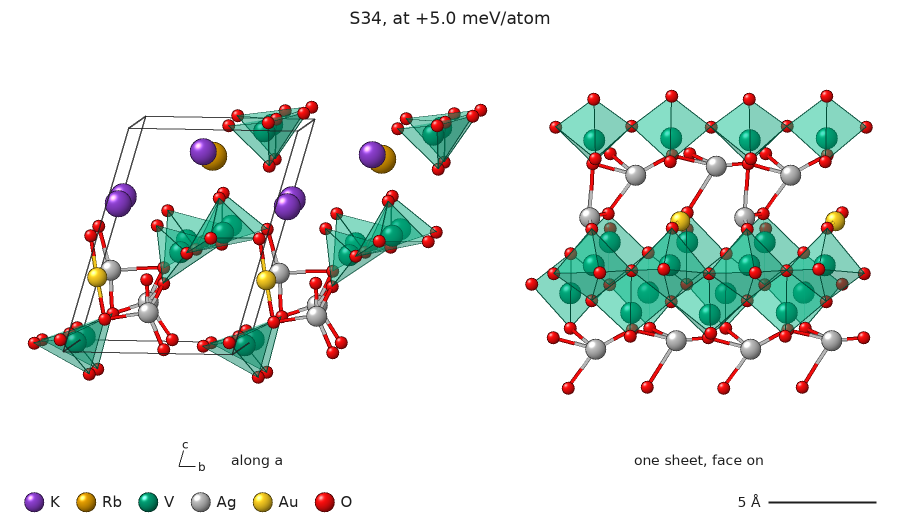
S34, at +5.0 meV/atom, seen along a (left) and as one sheet, face on (right), with its conventional cell outlined. Polyhedra are drawn round V, and the bonds of K and Rb are left out.

S159, with 40 atoms in the cell that was calculated:
P1; a 9.314, b 9.315, c 9.318, α 104.4, β 108.0, γ 116.2
K 0.832 0.212 0.885
K 0.567 0.751 0.687
K 0.185 0.839 0.158
Rb 0.809 0.685 0.381
V 0.124 0.037 0.835
V 0.309 0.965 0.593
V 0.867 0.463 0.663
V 0.683 0.516 0.915
V 0.106 0.516 0.337
V 0.304 0.464 0.100
V 0.876 0.965 0.160
V 0.706 0.037 0.416
Ag 0.567 0.127 0.063
Ag 0.384 0.305 0.424
Ag 0.174 0.294 0.623
Au 0.262 0.631 0.873
O 0.157 0.739 0.422
O 0.170 0.023 0.657
O 0.821 0.739 0.086
O 0.845 0.503 0.851
O 0.225 0.472 0.471
O 0.401 0.096 0.512
O 0.737 0.983 0.018
O 0.615 0.371 0.987
O 0.888 0.371 0.260
O 0.470 0.984 0.750
O 0.087 0.096 0.198
O 0.505 0.473 0.752
O 0.155 0.254 0.915
O 0.156 0.504 0.162
O 0.843 0.254 0.603
O 0.870 0.024 0.357
O 0.260 0.018 0.978
O 0.439 0.628 0.059
O 0.705 0.451 0.519
O 0.616 0.877 0.469
O 0.912 0.878 0.765
O 0.436 0.451 0.250
O 0.072 0.628 0.693
O 0.544 0.018 0.261
K has 6 or 8 O at 2.65–3.21 Å; Rb has 8 O at 2.77–3.18 Å; V has 4 O at 1.62–1.83 Å; Ag has 6 O at 2.34–2.88 Å; Au has 2 O at 2.00 Å.
Volume 15.39 Å³/atom. Energy +9.0 meV/atom.
By those neighbours, the K polyhedra share edges with one another and form isolated groups; no two Rb share an anion; the V polyhedra share corners with one another and form chains; the Ag polyhedra share edges with one another and form isolated groups; no two Au share an anion. All the bonds between cations and anions together form a three-dimensional network.

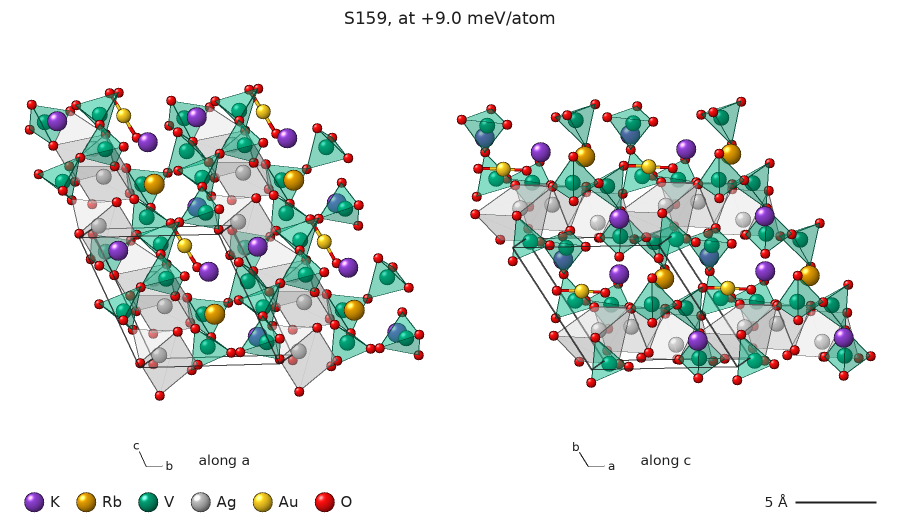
S159, at +9.0 meV/atom, seen along a (left) and along c (right), with its conventional cell outlined. Polyhedra are drawn round V and Ag, and the bonds of K and Rb are left out.

S722, with 40 atoms in the cell that was calculated:
P1; a 9.109, b 9.156, c 9.521, α 114.8, β 109.1, γ 102.3
K 0.091 0.025 0.875
K 0.191 0.448 0.346
K 0.891 0.407 0.545
Rb 0.595 0.530 0.882
V 0.904 0.738 0.412
V 0.538 0.193 0.986
V 0.082 0.672 0.030
V 0.443 0.235 0.415
V 0.341 0.780 0.870
V 0.141 0.156 0.543
V 0.658 0.698 0.611
V 0.834 0.244 0.853
Ag 0.369 0.928 0.542
Ag 0.809 0.000 0.108
Ag 0.605 0.885 0.340
Au 0.352 0.514 0.111
O 0.679 0.222 0.164
O 0.245 0.681 0.194
O 0.566 0.471 0.544
O 0.083 0.949 0.534
O 0.748 0.720 0.249
O 0.627 0.205 0.848
O 0.834 0.719 0.564
O 0.300 0.175 0.221
O 0.009 0.809 0.122
O 0.575 0.138 0.404
O 0.965 0.580 0.339
O 0.450 0.340 0.028
O 0.173 0.312 0.728
O 0.738 0.819 0.826
O 0.909 0.459 0.878
O 0.371 0.974 0.855
O 0.308 0.613 0.688
O 0.344 0.191 0.538
O 0.154 0.734 0.900
O 0.819 0.090 0.672
O 0.513 0.753 0.513
O 0.964 0.241 0.017
O 0.513 0.816 0.033
O 0.003 0.169 0.387
K has 7 to 9 O at 2.59–3.14 Å (uncounted ones from 3.23); Rb has 9 O at 2.80–3.11 Å; V has 4 O at 1.61–1.83 Å; Ag has 4 or 5 O at 2.21–2.68 Å (uncounted ones from 2.74); Au has 2 O at 1.99–2.01 Å.
Volume 15.53 Å³/atom. Energy +16.2 meV/atom.
By those neighbours, the K polyhedra share edges with one another and form chains; no two Rb share an anion; the V polyhedra share corners with one another and form chains; the Ag polyhedra share corners with one another and form isolated groups; no two Au share an anion. All the bonds between cations and anions together form a three-dimensional network.

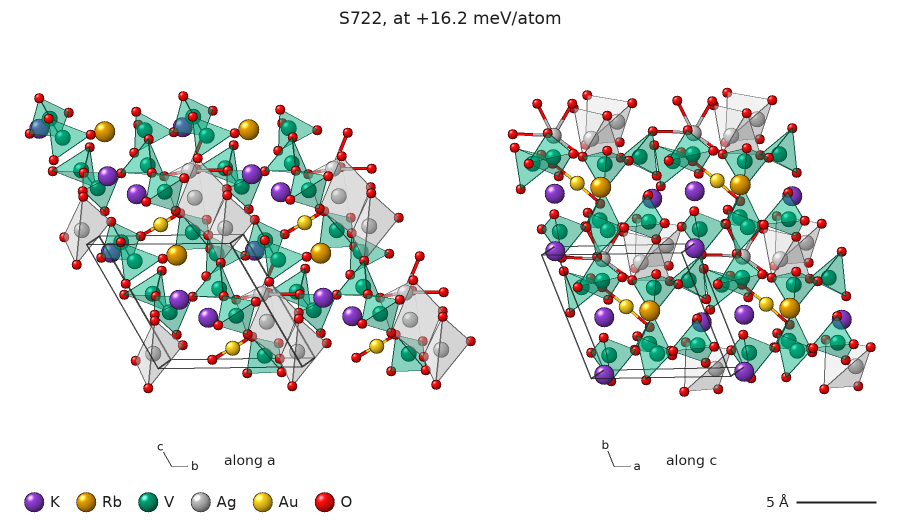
S722, at +16.2 meV/atom, seen along a (left) and along c (right), with its conventional cell outlined. Polyhedra are drawn round V and Ag where four to nine neighbours enclose it, and the bonds of K and Rb are left out.

S751, with 40 atoms in the cell that was calculated:
P1; a 9.050, b 9.059, c 9.666, α 109.3, β 104.9, γ 111.1
K 0.076 0.682 0.875
K 0.444 0.343 0.655
K 0.945 0.308 0.112
Rb 0.960 0.091 0.388
V 0.728 0.831 0.879
V 0.317 0.657 0.585
V 0.749 0.161 0.663
V 0.188 0.345 0.872
V 0.232 0.799 0.306
V 0.788 0.605 0.087
V 0.299 0.227 0.160
V 0.720 0.399 0.446
Ag 0.033 0.893 0.649
Ag 0.561 0.673 0.359
Ag 0.468 0.082 0.903
Au 0.529 0.910 0.117
O 0.303 0.684 0.403
O 0.538 0.706 0.693
O 0.265 0.367 0.073
O 0.970 0.317 0.821
O 0.242 0.976 0.433
O 0.192 0.447 0.527
O 0.284 0.049 0.022
O 0.312 0.528 0.875
O 0.352 0.847 0.204
O 0.254 0.779 0.699
O 0.143 0.160 0.216
O 0.190 0.177 0.733
O 0.765 0.669 0.927
O 0.010 0.642 0.158
O 0.693 0.287 0.569
O 0.508 0.370 0.339
O 0.710 0.975 0.034
O 0.654 0.391 0.009
O 0.741 0.983 0.533
O 0.852 0.616 0.571
O 0.893 0.953 0.858
O 0.750 0.718 0.233
O 0.613 0.097 0.742
O 0.801 0.323 0.325
K has 7 or 8 O at 2.69–3.11 Å; Rb has 8 O at 2.70–3.14 Å; V has 4 O at 1.62–1.83 Å; Ag has 3 or 4 O at 2.17–2.58 Å (uncounted ones from 2.66); Au has 2 O at 1.98–2.00 Å.
Volume 15.79 Å³/atom. Energy +16.5 meV/atom.
By those neighbours, the K polyhedra share corners and edges with one another and form chains; no two Rb share an anion; the V polyhedra share corners with one another and form chains; the Ag polyhedra share corners with one another and form isolated groups; no two Au share an anion. All the bonds between cations and anions together form a three-dimensional network.

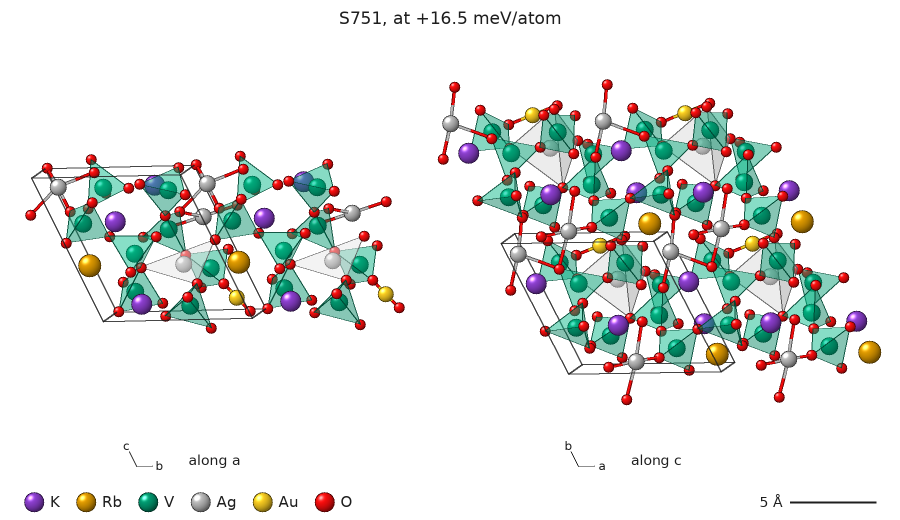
S751, at +16.5 meV/atom, seen along a (left) and along c (right), with its conventional cell outlined. Polyhedra are drawn round V and Ag where four to nine neighbours enclose it, and the bonds of K and Rb are left out.

The lowest state's formation energy from the elements is -2.026 eV per atom. It lies at +26.9 meV/atom against the lowest mixture of the competing phases that were tried. At 0 K in this potential, K3RbV8Ag3AuO24 is unstable against decomposition into KVO3, RbV3O8, RbVO3, KV2AgO6, Au and AgAuO2. In this potential, at 100 K K3RbV8Ag3AuO24 is unstable, and would split into Au, KV2AgO6, RbV3O8, RbVO3 and O2 gas; at 200, 300, 450, 600, 750 and 900 K it is unstable, and would split into Au, KV2AgO6, Rb3V5O14, RbV3O8 and O2 gas.
